# Raman spectra of a single crystal: Mg5Zn4O2F14, polymorph F1

The nominal charges in Mg5Zn4O2F14 are Mg +2, Zn +2, O -2 and F -1.

The state of this polymorph that was run is F1-1.

The modes are from r²SCAN+rVV10, and the response to a field from r²SCAN, in our DFT code.

A single crystal shows a mode's Raman tensor entry by entry. With the laser polarised along i and the analyser along j, a line's area goes as the square of the entry ij, summed over a degenerate mode's partners, times (ν₀ − ν)⁴ (n + 1)/ν, as in a powder. So turning the crystal sorts the lines by symmetry. The tensors are those calculated for the Raman spectrum, in the Cartesian axes of the relaxed cell, and are printed in its log.

The largest area is that of the mode at 117 cm⁻¹ (A′) in the geometry xx, where the squared entry is 0.0303 Å⁴/amu. With that as 100, at 532 nm and 300 K, the areas are:

| cm⁻¹ | Symmetry | xx | yy | zz | yz | xz | xy |
| --- | --- | --- | --- | --- | --- | --- | --- |
| 49.1 | A″ | 0.0 | 0.0 | 0.0 | 0.0 | 0.0 | 2.2 |
| 49.8 | A′ | 0.8 | 11.8 | 1.1 | 0.0 | 3.0 | 0.0 |
| 58.1 | A″ | 0.0 | 0.0 | 0.0 | 4.4 | 0.0 | 0.0 |
| 78.9 | A′ | 0.0 | 0.9 | 0.2 | 0.0 | 14.9 | 0.0 |
| 91.6 | A′ | 0.1 | 0.0 | 2.7 | 0.0 | 0.2 | 0.0 |
| 95.1 | A″ | 0.0 | 0.0 | 0.0 | 0.9 | 0.0 | 0.0 |
| 97.9 | A′ | 1.4 | 0.6 | 3.7 | 0.0 | 0.5 | 0.0 |
| 103.5 | A″ | 0.0 | 0.0 | 0.0 | 0.1 | 0.0 | 0.1 |
| 114.2 | A′ | 25.9 | 80.3 | 53.1 | 0.0 | 4.0 | 0.0 |
| 116.9 | A′ | 100.0 | 67.3 | 93.9 | 0.0 | 1.5 | 0.0 |
| 121.0 | A′ | 8.4 | 0.0 | 16.9 | 0.0 | 1.0 | 0.0 |
| 122.0 | A″ | 0.0 | 0.0 | 0.0 | 0.0 | 0.0 | 0.3 |
| 128.7 | A′ | 8.2 | 3.7 | 1.3 | 0.0 | 1.7 | 0.0 |
| 148.7 | A″ | 0.0 | 0.0 | 0.0 | 1.6 | 0.0 | 0.0 |
| 148.7 | A′ | 0.0 | 3.9 | 15.2 | 0.0 | 2.1 | 0.0 |
| 177.3 | A′ | 2.5 | 30.8 | 34.1 | 0.0 | 1.9 | 0.0 |
| 178.3 | A″ | 0.0 | 0.0 | 0.0 | 0.6 | 0.0 | 0.0 |
| 188.6 | A′ | 0.8 | 0.2 | 0.7 | 0.0 | 0.0 | 0.0 |
| 193.6 | A′ | 25.7 | 12.6 | 17.9 | 0.0 | 0.2 | 0.0 |
| 197.5 | A′ | 5.5 | 10.1 | 16.6 | 0.0 | 0.1 | 0.0 |
| 201.5 | A″ | 0.0 | 0.0 | 0.0 | 1.1 | 0.0 | 0.0 |
| 202.5 | A′ | 3.2 | 9.0 | 24.1 | 0.0 | 0.2 | 0.0 |
| 227.3 | A″ | 0.0 | 0.0 | 0.0 | 13.8 | 0.0 | 3.3 |
| 227.7 | A′ | 0.3 | 2.3 | 9.1 | 0.0 | 0.1 | 0.0 |
| 236.0 | A″ | 0.0 | 0.0 | 0.0 | 16.7 | 0.0 | 1.4 |
| 236.3 | A′ | 2.1 | 1.5 | 2.4 | 0.0 | 1.4 | 0.0 |
| 248.5 | A′ | 0.9 | 1.9 | 5.6 | 0.0 | 0.1 | 0.0 |
| 251.2 | A′ | 0.3 | 0.1 | 0.1 | 0.0 | 0.0 | 0.0 |
| 263.3 | A′ | 0.1 | 0.0 | 0.8 | 0.0 | 0.1 | 0.0 |
| 267.2 | A′ | 5.9 | 1.1 | 4.3 | 0.0 | 0.7 | 0.0 |
| 268.8 | A′ | 0.5 | 0.4 | 2.7 | 0.0 | 0.5 | 0.0 |
| 278.6 | A″ | 0.0 | 0.0 | 0.0 | 0.1 | 0.0 | 0.1 |
| 279.5 | A′ | 3.2 | 4.7 | 12.4 | 0.0 | 0.0 | 0.0 |
| 288.0 | A″ | 0.0 | 0.0 | 0.0 | 0.1 | 0.0 | 0.9 |
| 291.2 | A″ | 0.0 | 0.0 | 0.0 | 0.0 | 0.0 | 0.3 |
| 294.0 | A′ | 4.1 | 7.1 | 23.5 | 0.0 | 0.2 | 0.0 |
| 295.5 | A″ | 0.0 | 0.0 | 0.0 | 0.0 | 0.0 | 0.0 |
| 298.4 | A″ | 0.0 | 0.0 | 0.0 | 0.6 | 0.0 | 0.0 |
| 300.3 | A′ | 3.2 | 1.4 | 1.8 | 0.0 | 0.0 | 0.0 |
| 312.3 | A″ | 0.0 | 0.0 | 0.0 | 0.0 | 0.0 | 0.4 |
| 319.7 | A″ | 0.0 | 0.0 | 0.0 | 1.1 | 0.0 | 0.0 |
| 334.1 | A′ | 4.9 | 0.2 | 0.1 | 0.0 | 1.5 | 0.0 |
| 355.5 | A′ | 0.0 | 0.2 | 0.3 | 0.0 | 0.5 | 0.0 |
| 362.8 | A′ | 0.0 | 0.2 | 0.1 | 0.0 | 0.1 | 0.0 |
| 373.4 | A′ | 8.9 | 6.6 | 9.7 | 0.0 | 0.4 | 0.0 |
| 385.5 | A′ | 3.2 | 1.7 | 0.2 | 0.0 | 0.0 | 0.0 |
| 387.6 | A′ | 0.2 | 1.4 | 0.0 | 0.0 | 0.3 | 0.0 |
| 393.9 | A′ | 23.4 | 8.9 | 17.8 | 0.0 | 0.1 | 0.0 |
| 397.6 | A″ | 0.0 | 0.0 | 0.0 | 0.0 | 0.0 | 0.0 |
| 404.5 | A″ | 0.0 | 0.0 | 0.0 | 0.0 | 0.0 | 0.0 |
| 412.4 | A″ | 0.0 | 0.0 | 0.0 | 0.0 | 0.0 | 0.0 |
| 413.0 | A′ | 1.3 | 1.3 | 0.2 | 0.0 | 0.2 | 0.0 |
| 417.9 | A′ | 4.4 | 2.9 | 4.9 | 0.0 | 0.2 | 0.0 |
| 418.5 | A″ | 0.0 | 0.0 | 0.0 | 0.1 | 0.0 | 0.1 |
| 421.2 | A″ | 0.0 | 0.0 | 0.0 | 0.0 | 0.0 | 0.0 |
| 423.9 | A′ | 14.1 | 3.4 | 10.2 | 0.0 | 0.3 | 0.0 |
| 435.2 | A′ | 0.5 | 4.0 | 1.1 | 0.0 | 0.1 | 0.0 |
| 447.0 | A′ | 0.1 | 0.1 | 0.6 | 0.0 | 0.1 | 0.0 |
| 454.2 | A′ | 0.0 | 0.6 | 0.3 | 0.0 | 0.0 | 0.0 |
| 460.2 | A′ | 1.1 | 1.2 | 1.0 | 0.0 | 0.0 | 0.0 |
| 466.0 | A′ | 0.1 | 0.1 | 0.7 | 0.0 | 1.4 | 0.0 |
| 479.1 | A″ | 0.0 | 0.0 | 0.0 | 17.3 | 0.0 | 0.0 |
| 491.5 | A′ | 1.4 | 34.7 | 4.8 | 0.0 | 0.0 | 0.0 |
| 503.3 | A′ | 5.4 | 1.0 | 0.6 | 0.0 | 0.7 | 0.0 |
| 521.9 | A″ | 0.0 | 0.0 | 0.0 | 0.3 | 0.0 | 1.0 |
| 525.2 | A′ | 0.6 | 0.0 | 1.0 | 0.0 | 0.6 | 0.0 |
| 542.0 | A′ | 0.3 | 0.0 | 0.0 | 0.0 | 0.0 | 0.0 |
| 548.3 | A′ | 0.9 | 0.0 | 0.0 | 0.0 | 0.0 | 0.0 |
| 560.9 | A′ | 11.9 | 4.5 | 31.2 | 0.0 | 0.2 | 0.0 |
| 576.9 | A′ | 1.6 | 0.1 | 1.9 | 0.0 | 1.3 | 0.0 |
| 592.4 | A′ | 1.2 | 0.0 | 0.6 | 0.0 | 7.4 | 0.0 |
| 598.5 | A′ | 0.5 | 0.0 | 0.0 | 0.0 | 0.3 | 0.0 |

The polar modes' values are for transverse waves, and a geometry that makes a longitudinal or an oblique wave would shift them.

The Raman tensors are static ones, which hold for a laser well below the crystal's electronic transitions. On its k-mesh, r²SCAN+rVV10 gives 2.56 eV for both the gap and the smallest direct gap. The r²SCAN run for the field gives a gap of 2.61 eV on its own mesh. HSE06 gives 4.01 eV, on the mesh of its run in a field. The laser's 2.33 eV is 0.23 eV below the smallest calculated gap, where the approach to resonance can already strengthen some lines more than others.

These gaps are only a guide to where absorption starts, since semilocal functionals tend to make gaps too small, a k-mesh can miss the band edges, and excitons are left out. The modes' frequencies and symmetries don't depend on the laser, but the strengths are those of scattering far from resonance, and a spectrum measured with this laser may have different ones.

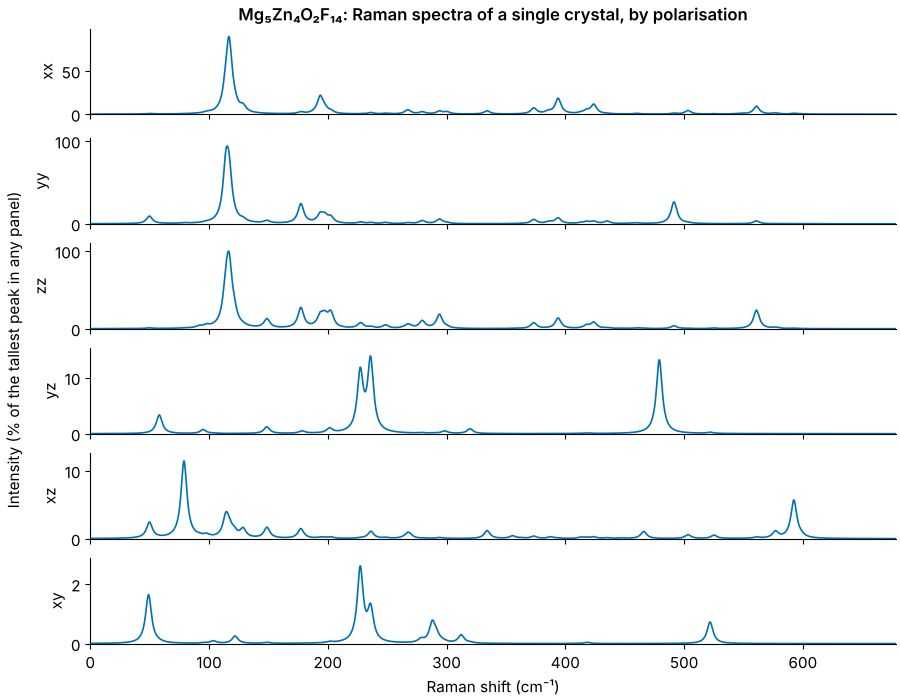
The Raman spectra of a single crystal of polymorph F1 of Mg5Zn4O2F14 at 532 nm and 300 K, with resonance left out. Each panel's two letters are the Cartesian axes along which the incoming and the scattered light are polarised, and each has its own scale. Lines are drawn 6 cm⁻¹ wide.
